# Growing a film: the amorphous limit and substrates: NaLi6Cr8CuO28, polymorph S64

The nominal charges in NaLi6Cr8CuO28 are Na +1, Li +1, Cr +6, Cu +1 and O -2.

Five copies of S1, of 132 atoms each, were melted in the learned potential at 2000 K, which is superheated and no melting point, and held there for 8 ps. Each liquid was relaxed as it stood, and also cooled from 1500 to 400 K at 34.4 K/ps and then relaxed.

To melt it, the crystal was expanded and heated in steps. The slowest element's mean square displacement in each step, as the median of the five, and then in each held liquid over its second half:
```
1200 K  1.82 Å²
1600 K  3.96 Å²
2000 K  5.94 Å²
in the liquids: 7.2 4.8 11.1 9.5 7.6 Å²
```

Energies in meV/atom at 0 K. Strongest Bragg peak (S1 has 0.65; above 0.5 not counted as a glass). Share of the nominal anions bonded to another one.
```
melt  quench   E - E(S1)  V/V(S1)  Bragg peak  paired anions
   1  at once      +53.5     1.12        0.15           0.00
   2  at once      +50.4     1.13        0.17           0.00
   3  at once      +49.3     1.10        0.17           0.00
   4  at once      +50.6     1.15        0.19           0.00  not fully relaxed
   5  at once      +59.2     1.13        0.17           0.00
   1  cooled       +37.0     1.18        0.25           0.00
   2  cooled       +42.8     1.13        0.14           0.00
   3  cooled       +39.4     1.12        0.14           0.00
   4  cooled       +36.8     1.12        0.18           0.00
   5  cooled       +40.7     1.14        0.19           0.00
at once: 5 glasses, lowest +49.3, mean +52.6, standard deviation 4.0
cooled: 5 glasses, lowest +36.8, mean +39.3, standard deviation 2.5
```

The samples are small and were cooled in picoseconds, so a real amorphous film would lie lower, and the limit is an upper bound. The standard deviation is between melts, and leaves out the error of the potential. Only lattices were compared, with nothing calculated of the interface or of reactions at it. Matches in large cells often arise by chance.

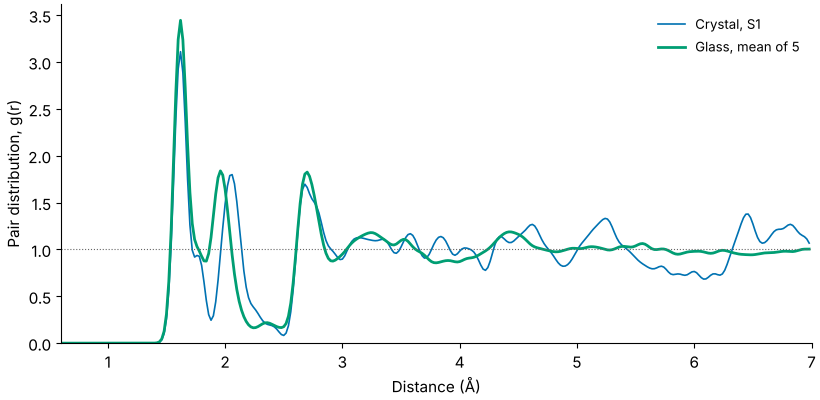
The pair distribution of all atoms in S1 and in the cooled glasses, broadened by 0.05 Å.

Each close polymorph's matches follow. Planes are indexed in the conventional cell on the first line, and a positive strain stretches the film.

```
S64: P1, a b c 7.359 8.282 10.098, angles 113.7 91.2 90.5, from DFT
substrate  face        film plane  cells, film:substrate  area (Å²)  film's strains (%)
InP        (1 1 1)     (0 0 1)                       1:4       60.0  +0.58 -2.09
Pt         (1 1 1)     (0 1 0)                      1:11       73.5  +1.08 -2.10
MgO        (1 1 0)     (0 1 0)                       1:6       74.4  +1.91 -1.78
Al2O3      (0 0 0 1)   (1 0 1)                       1:5       97.7  -0.15 -1.31
MgAl2O4    (0 0 1)     (1 0 1)                       1:3       97.5  +1.15 -2.71
substrates that match: 5 of 29
```

```
F1: P1, a b c 7.965 7.985 9.953, angles 76.1 76.9 62.5, from DFT, at this ordering's positions with shared sites taken as one
substrates that match: 0 of 29
```

```
S39: P1, a b c 6.654 7.716 11.038, angles 106.7 90.0 98.7, from DFT
substrate  face        film plane  cells, film:substrate  area (Å²)  film's strains (%)
ZnO        (0 0 0 1)   (0 1 0)                       1:8       72.3  +1.39 -2.89
CaF2       (1 1 0)     (0 0 1)                       2:5      103.6  +2.49 -0.43
Si         (1 1 0)     (0 0 1)                       2:5      104.4  +2.90 -0.03
MgO        (1 1 1)     (1 0 1)                      1:13       98.7  +2.98 -2.27
GaP        (1 1 0)     (0 0 1)                       2:5      104.6  +2.99 +0.05
substrates that match: 5 of 29
```

```
S38: P1, a b c 6.648 7.684 11.507, angles 105.7 103.3 97.9, from DFT
substrate  face        film plane  cells, film:substrate  area (Å²)  film's strains (%)
SrTiO3     (1 1 0)     (1 0 -1)                      1:4       85.9  +1.65 -1.72
LaAlO3     (0 1 -1 2)  (1 0 -1)                      1:3       85.8  +1.51 -1.76
CaF2       (0 0 1)     (1 0 -1)                      1:6       87.9  +2.81 -0.59
substrates that match: 3 of 29
```

```
F3: P1, a b c 7.867 8.035 10.002, angles 78.5 76.5 63.0, from DFT, at this ordering's positions with shared sites taken as one
substrate  face        film plane  cells, film:substrate  area (Å²)  film's strains (%)
LiF        (0 0 1)     (1 0 0)                      1:10       79.1  +1.44 -1.02
substrates that match: 1 of 29
```

```
F2: P-1, a b c 7.178 8.180 9.339, angles 87.0 76.8 85.8, from DFT, at this ordering's positions with shared sites taken as one
substrate  face        film plane  cells, film:substrate  area (Å²)  film's strains (%)
MgF2       (1 1 0)     (0 0 1)                       2:6      118.1  +2.62 -1.71
substrates that match: 1 of 29
```

```
S18: P1, a b c 7.619 8.327 9.900, angles 86.2 68.7 65.7, from DFT
substrate  face        film plane  cells, film:substrate  area (Å²)  film's strains (%)
Pt         (1 1 1)     (1 0 1)                      1:12       80.2  +1.09 -2.32
LiF        (0 0 1)     (1 1 0)                      1:11       87.0  +2.85 +1.93
Cu         (1 1 1)     (0 0 1)                      2:21      115.3  +1.67 -1.93
LaAlO3     (0 1 -1 2)  (0 0 1)                       2:4      114.4  +1.90 -2.94
substrates that match: 4 of 29
```

```
S22: P1, a b c 7.298 8.273 9.456, angles 89.0 74.2 89.3, from DFT
substrate  face        film plane  cells, film:substrate  area (Å²)  film's strains (%)
InP        (1 1 1)     (0 0 1)                       1:4       60.0  +0.82 -1.40
Al2O3      (0 0 0 1)   (1 0 0)                       1:4       78.1  +0.98 -1.07
MgO        (1 1 0)     (0 1 1)                       1:7       86.8  -0.61 -1.99
Pt         (1 1 1)     (1 0 0)                      1:12       80.2  +2.30 +0.22
MgF2       (1 1 0)     (0 0 1)                       2:6      118.1  +0.07 -2.24
TiO2       (1 1 0)     (0 0 1)                       2:6      114.8  -2.41 -2.62
substrates that match: 7 of 29, the first 6 shown
```

```
S34: P1, a b c 7.766 8.050 10.102, angles 75.2 76.5 63.0, from DFT
substrate  face        film plane  cells, film:substrate  area (Å²)  film's strains (%)
CaF2       (1 1 1)     (0 1 0)                       1:6       76.1  +2.37 -2.54
Cu         (1 1 1)     (0 1 1)                      1:15       82.4  -1.90 -2.74
Si         (1 1 1)     (0 1 0)                       1:6       76.7  +2.78 -2.15
GaP        (1 1 1)     (0 1 0)                       1:6       76.9  +2.87 -2.06
substrates that match: 4 of 29
```

```
S17: P1, a b c 7.213 8.213 9.900, angles 67.5 81.2 87.6, from DFT
substrate  face        film plane  cells, film:substrate  area (Å²)  film's strains (%)
InP        (1 1 1)     (0 0 1)                       1:4       60.0  +2.91 -1.47
MgF2       (1 1 0)     (0 0 1)                       2:6      118.1  +0.59 -0.79
Al2O3      (0 0 0 1)   (0 0 1)                       2:6      117.2  +1.69 -2.63
AlN        (0 0 0 1)   (0 0 1)                      2:14      116.6  +1.44 -2.88
TiO2       (1 1 0)     (0 0 1)                       2:6      114.8  -0.13 -2.93
substrates that match: 5 of 29
```

```
S53: P1, a b c 7.765 8.334 10.006, angles 78.8 76.9 62.4, from DFT
substrate  face        film plane  cells, film:substrate  area (Å²)  film's strains (%)
CaF2       (1 1 1)     (0 1 0)                       1:6       76.1  +2.72 -2.07
ZnO        (0 0 0 1)   (1 1 1)                      1:10       90.4  +2.39 -0.75
LaAlO3     (0 1 -1 2)  (0 0 1)                       2:4      114.4  +2.34 -2.62
substrates that match: 3 of 29
```

Those substrates' conventional cells, in Å, as relaxed in r²SCAN+rVV10:
```
InP      F-43m     5.887 5.887 5.887
Pt       Fm-3m     3.929 3.929 3.929
MgO      Fm-3m     4.187 4.187 4.187
Al2O3    R-3c      4.750 4.750 12.962
MgAl2O4  Fd-3m     8.064 8.064 8.064
ZnO      P6_3mc    3.231 3.231 5.201
CaF2     Fm-3m     5.413 5.413 5.413
Si       Fd-3m     5.434 5.434 5.434
GaP      F-43m     5.439 5.439 5.439
SrTiO3   Pm-3m     3.897 3.897 3.897
LaAlO3   R-3c      5.351 5.351 13.075
LiF      Fm-3m     3.977 3.977 3.977
MgF2     P4_2/mnm  4.595 4.595 3.030
Cu       Fm-3m     3.561 3.561 3.561
TiO2     P4_2/mnm  4.583 4.583 2.951
AlN      P6_3mc    3.101 3.101 4.969
```
